# Polymorphs under pressure: Mn3Sn2SO9, polymorph S1

DFT here is VASP in r²SCAN+rVV10.

The nominal charges in Mn3Sn2SO9 are Mn +4, Sn +4, S -2 and O -2.

## The polymorphs of Mn3Sn2SO9 under pressure

Pressure favours the denser polymorph, since its free energy rises at a rate equal to its volume. All are counted from S1, which has the lowest free energy at 300 K among those calculated in DFT, though it need not have the lowest static energy. To first order, one that lies ΔF above it and differs in volume by ΔV overtakes it at P = −ΔF/ΔV, where one GPa times one Å³ is 6.2415 meV. The static energy ΔE gives a second estimate, without vibrations or the orderings' entropy.

No new runs are needed for this. A static energy is that of the polymorph's lowest state, as it was relaxed for the ranking in r²SCAN+rVV10 without a U and with spins started parallel, with no spin–orbit coupling, and a volume is the mean over its states by their shares at 300 K. The free energies are those of the polymorphs' ranking, which adds the learned potential's harmonic vibrations and the orderings' entropy to DFT's energies. A relaxation settles a volume only roughly, so a ΔV within a chosen 0.5%, here 0.062 Å³/atom, is taken to leave the crossing unresolved.

| polymorph | volume (Å³/atom) | ΔV (Å³/atom) | ΔF at 300 K (meV/atom) | static ΔE (meV/atom) | crossing at 300 K (GPa) | static crossing (GPa) |
| --- | --- | --- | --- | --- | --- | --- |
| S1 | 12.366 | 0.000 | 0.00 | 0.00 | — | — |
| S21 | 12.763 | +0.397 | +4.73 | +7.73 | none | none |
| S2 | 12.374 | +0.008 | +4.88 | +4.96 | unresolved | unresolved |
| S3 | 13.555 | +1.189 | +9.71 | +11.96 | none | none |
| S4 | 12.479 | +0.113 | +10.03 | +10.81 | none | none |
| S5 | 12.398 | +0.032 | +10.52 | +10.93 | unresolved | unresolved |
| S7 | 13.430 | +1.064 | +12.68 | +14.60 | none | none |
| S9 | 13.444 | +1.078 | +12.74 | +14.67 | none | none |
| S8 | 13.300 | +0.934 | +13.82 | +15.43 | none | none |
| S6 | 13.508 | +1.142 | +15.30 | +15.68 | none | none |

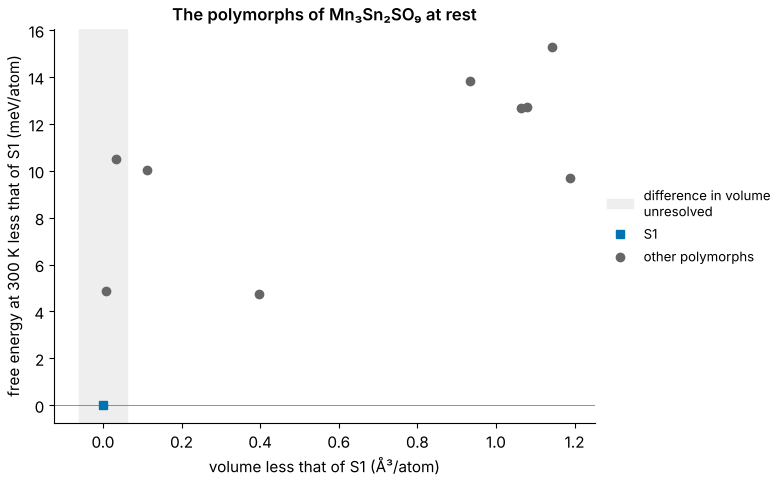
Each polymorph's free energy at 300 K against its static volume, both counted from those of S1. Pressure favours the points to the left.

First order neglects that two polymorphs may compress differently, so it holds only at a pressure that is small beside the bulk modulus. That of S1 is 97.6 GPa, and the order is followed to a fifth of it, 19.5 GPa. No polymorph that is more than 0.5% denser overtakes S1 at 300 K up to 19.5 GPa. Allowing for a volume that is up to 0.062 Å³/atom smaller than calculated, S2 might overtake S1 below 19.5 GPa.

### How far to trust it

The thermal terms are the learned potential's and harmonic, which is poor for a polymorph with soft modes, and nothing here measures their error. The volumes are static ones at rest, so thermal expansion is left out. Only polymorphs that were calculated in DFT are compared, so a denser one that is high at rest would be missed, and so would decomposition into other compounds. The first-order comparison has no U, whose effect on that order wasn't calculated.
